# Electron–phonon coupling and superconductivity: K2Ti3Al4SN8, polymorph F3

The nominal charges in K2Ti3Al4SN8 are K +1, Ti +4, Al +3, S -2 and N -3.

## Electron–phonon coupling and superconductivity of K2Ti3Al4SN8 in polymorph F3

Structure: F1-1 (P1), 36 atoms, which stands for 76% of the polymorph's weight at 300 K; these results are for that ordering alone

Phonons scatter a metal's electrons between states at the Fermi level, and the strength λ of that scattering sets their extra mass and whether they pair. It is λ = N Σ ⟨|∂H/∂q|²⟩/ω², summed over the modes of a supercell, where N is its density of states for one spin, q is a mode's mass-weighted amplitude, and the mean is over pairs of states at the Fermi level.

The modes are sorted by frequency into groups. A group's modes are displaced together, each by A/ω with a random sign, so that the mean square change ΔH of the Hamiltonian is A² times the group's sum, apart from cross terms that average out over patterns of signs. A is set so that no atom moves by more than 0.04 Å. VASP calculates each arrangement forward and reversed. Its Hamiltonian is rebuilt among the states at rest within 2 eV of the Fermi level, from its levels and the overlaps of the smooth orbitals, and ΔH is half the difference of the two.

Gaussians stand for the Fermi surface, and their width is their standard deviation. S is the weighted sum of |ΔH|² over pairs of different states, and P their weight. Pairs that lie too close in wave vector for the supercell to tell apart have the rest of the weight, n² − P, where n is the mesh's own density of states. They take D, the variance of the states' own shifts. So the mean square is [S + (n² − P) D]/n², or S/P where P exceeds n².

The modes are those of the learned potential PET-MAD. The same runs correct their stiffness: r is DFT's restoring work on a group, −Σ F·u over the atoms' forces and displacements, over the potential's, which is A² for each mode. A group's coupling is then λ = N × mean square/(A² r), and its frequency is the potential's times √r.

### The density of states

The electron density of the primitive cell of 36 atoms was converged on a mesh of 8×5×1, in r²SCAN+rVV10:

```
ENCUT = 500
EDIFF = 3.6e-06
NBANDS = 145
ISMEAR = 0
SIGMA = 0.15
METAGGA = R2SCAN
LUSE_VDW = True
BPARAM = 11.95
CPARAM = 0.0093
ISYM = -1
```

```
       N       E                     dE             d eps       ncg     rms          rms(c)
DAV:   1    -0.548811033952E+03   -0.54881E+03   -0.32402E+02 11250   0.678E+01    0.830E+01
DAV:   2    -0.936530845337E+04   -0.88165E+04   -0.93725E+04 11295   0.666E+02    0.160E+03
DAV:   3    -0.918713131390E+04    0.17818E+03   -0.16125E+04 11880   0.646E+02    0.403E+02
DAV:   4    -0.226640489457E+03    0.89605E+04   -0.71011E+03 11670   0.444E+02    0.203E+02
DAV:   5     0.444708049119E+03    0.67135E+03   -0.88102E+03 11655   0.332E+02    0.162E+02
DAV:   6    -0.122773368679E+03   -0.56748E+03   -0.67519E+03 11970   0.417E+02    0.657E+01
DAV:   7    -0.356739847413E+03   -0.23397E+03   -0.27552E+03 11790   0.231E+02    0.399E+01
DAV:   8    -0.407450952471E+03   -0.50711E+02   -0.92424E+02 11580   0.127E+02    0.321E+01
DAV:   9    -0.408687038252E+03   -0.12361E+01   -0.11549E+02 11880   0.519E+01    0.275E+01
DAV:  10    -0.401645881603E+03    0.70412E+01   -0.34494E+01 11115   0.244E+01    0.197E+01
DAV:  11    -0.399572974007E+03    0.20729E+01   -0.11605E+01 11190   0.133E+01    0.164E+01
DAV:  12    -0.399254704469E+03    0.31827E+00   -0.11633E+01 11160   0.120E+01    0.188E+01
DAV:  13    -0.396943494831E+03    0.23112E+01   -0.75927E+00 11565   0.734E+00    0.125E+01
DAV:  14    -0.396511339019E+03    0.43216E+00   -0.69748E+00 10470   0.102E+01    0.120E+01
DAV:  15    -0.395056673027E+03    0.14547E+01   -0.40464E+00 10035   0.573E+00    0.903E+00
DAV:  16    -0.394430981150E+03    0.62569E+00   -0.15046E+00 11010   0.537E+00    0.857E+00
DAV:  17    -0.393023565281E+03    0.14074E+01   -0.14337E+00 10890   0.568E+00    0.706E+00
DAV:  18    -0.391778269877E+03    0.12453E+01   -0.16172E+00 10920   0.512E+00    0.566E+00
DAV:  19    -0.391469807239E+03    0.30846E+00   -0.41310E-01 11175   0.293E+00    0.492E+00
DAV:  20    -0.391094608237E+03    0.37520E+00   -0.33460E-01 10875   0.276E+00    0.453E+00
DAV:  21    -0.390482321686E+03    0.61229E+00   -0.55984E-01 10680   0.491E+00    0.311E+00
DAV:  22    -0.390451153298E+03    0.31168E-01   -0.32564E-01 10740   0.234E+00    0.292E+00
DAV:  23    -0.390251238971E+03    0.19991E+00   -0.27286E-01 10830   0.289E+00    0.236E+00
DAV:  24    -0.390162239714E+03    0.88999E-01   -0.16404E-01 11100   0.227E+00    0.208E+00
DAV:  25    -0.390113063635E+03    0.49176E-01   -0.79434E-02 10740   0.169E+00    0.189E+00
DAV:  26    -0.390062687395E+03    0.50376E-01   -0.20340E-02 10890   0.106E+00    0.183E+00
DAV:  27    -0.389998273064E+03    0.64414E-01   -0.15725E-02 10875   0.109E+00    0.175E+00
DAV:  28    -0.389985422003E+03    0.12851E-01   -0.12818E-02 10305   0.413E-01    0.174E+00
DAV:  29    -0.389986822629E+03   -0.14006E-02   -0.20058E-03 10830   0.208E-01    0.174E+00
DAV:  30    -0.389971004417E+03    0.15818E-01   -0.67814E-04 10245   0.253E-01    0.172E+00
DAV:  31    -0.389773694438E+03    0.19731E+00   -0.76212E-02  9990   0.339E+00    0.154E+00
DAV:  32    -0.389768800599E+03    0.48938E-02   -0.54626E-02 10530   0.839E-01    0.153E+00
DAV:  33    -0.389769860180E+03   -0.10596E-02   -0.66488E-03 11070   0.481E-01    0.162E+00
DAV:  34    -0.389763146195E+03    0.67140E-02   -0.78573E-03 10410   0.101E+00    0.186E+00
DAV:  35    -0.389737635207E+03    0.25511E-01   -0.15484E-02  9975   0.671E-01    0.156E+00
DAV:  36    -0.389732528331E+03    0.51069E-02   -0.73621E-03 10200   0.579E-01    0.161E+00
DAV:  37    -0.389726198361E+03    0.63300E-02   -0.44995E-03 10215   0.378E-01    0.158E+00
DAV:  38    -0.389721652220E+03    0.45461E-02   -0.18769E-03  9990   0.183E-01    0.149E+00
DAV:  39    -0.389728665863E+03   -0.70136E-02   -0.42549E-04  9930   0.286E-01    0.164E+00
DAV:  40    -0.389727895944E+03    0.76992E-03   -0.49591E-04  9645   0.836E-02    0.165E+00
DAV:  41    -0.389709529151E+03    0.18367E-01   -0.50936E-03 10365   0.541E-01    0.140E+00
DAV:  42    -0.389691627027E+03    0.17902E-01   -0.26670E-02 10455   0.101E+00    0.103E+00
DAV:  43    -0.389694151700E+03   -0.25247E-02   -0.13227E-02  9030   0.366E-01    0.100E+00
DAV:  44    -0.389694134961E+03    0.16740E-04   -0.12535E-03 11385   0.196E-01    0.990E-01
DAV:  45    -0.389693676599E+03    0.45836E-03   -0.40025E-04  9780   0.119E-01    0.981E-01
DAV:  46    -0.389693858653E+03   -0.18205E-03   -0.18389E-04  8790   0.994E-02    0.977E-01
DAV:  47    -0.391054486056E+03   -0.13606E+01   -0.10095E+01 10560   0.981E+00    0.483E+00
DAV:  48    -0.390934434702E+03    0.12005E+00   -0.36811E-01  9360   0.192E+00    0.438E+00
DAV:  49    -0.391204156885E+03   -0.26972E+00   -0.11886E-01 10860   0.138E+00    0.501E+00
DAV:  50    -0.390877150499E+03    0.32701E+00   -0.12157E-01  9765   0.125E+00    0.417E+00
DAV:  51    -0.390573710295E+03    0.30344E+00   -0.29598E-02 10140   0.154E+00    0.358E+00
DAV:  52    -0.389819404174E+03    0.75431E+00   -0.72656E-01 10710   0.545E+00    0.231E+00
DAV:  53    -0.389820464717E+03   -0.10605E-02   -0.29232E-01  9825   0.282E+00    0.206E+00
DAV:  54    -0.389845649977E+03   -0.25185E-01   -0.86124E-02  9945   0.120E+00    0.205E+00
DAV:  55    -0.389841719599E+03    0.39304E-02   -0.14434E-02 11295   0.635E-01    0.201E+00
DAV:  56    -0.389819341752E+03    0.22378E-01   -0.44320E-03  9990   0.507E-01    0.195E+00
DAV:  57    -0.389901544188E+03   -0.82202E-01   -0.25098E+00  9450   0.374E+00    0.219E+00
DAV:  58    -0.389981539494E+03   -0.79995E-01   -0.18617E-01  9660   0.137E+00    0.223E+00
DAV:  59    -0.389973487996E+03    0.80515E-02   -0.18645E-02 10905   0.605E-01    0.217E+00
DAV:  60    -0.389918893272E+03    0.54595E-01   -0.39224E-03  9450   0.606E-01    0.213E+00
DAV:  61    -0.389842947464E+03    0.75946E-01   -0.80354E-02  9975   0.121E+00    0.192E+00
DAV:  62    -0.389861649186E+03   -0.18702E-01   -0.37855E-02 10695   0.900E-01    0.209E+00
DAV:  63    -0.389829879286E+03    0.31770E-01   -0.97384E-03 10515   0.490E-01    0.214E+00
DAV:  64    -0.389741396623E+03    0.88483E-01   -0.17280E-02 10560   0.982E-01    0.173E+00
DAV:  65    -0.389691550083E+03    0.49847E-01   -0.27884E-01 10305   0.122E+00    0.879E-01
DAV:  66    -0.389693237669E+03   -0.16876E-02   -0.86473E-02  8265   0.653E-01    0.730E-01
DAV:  67    -0.389689479055E+03    0.37586E-02   -0.78951E-03 10425   0.362E-01    0.636E-01
DAV:  68    -0.389689122897E+03    0.35616E-03   -0.12007E-03  9615   0.144E-01    0.605E-01
DAV:  69    -0.389689633594E+03   -0.51070E-03   -0.14541E-04 10470   0.642E-02    0.617E-01
DAV:  70    -0.389689910020E+03   -0.27643E-03   -0.43122E-05  7965   0.320E-02    0.633E-01
DAV:  71    -0.389685628975E+03    0.42810E-02   -0.18753E-03 10470   0.332E-01    0.527E-01
DAV:  72    -0.389683856801E+03    0.17722E-02   -0.24953E-03  9840   0.373E-01    0.374E-01
DAV:  73    -0.389687457496E+03   -0.36007E-02   -0.28032E-03 10095   0.351E-01    0.488E-01
DAV:  74    -0.389685239627E+03    0.22179E-02   -0.15565E-03  9120   0.233E-01    0.366E-01
DAV:  75    -0.389684956956E+03    0.28267E-03   -0.78127E-04 10065   0.150E-01    0.284E-01
DAV:  76    -0.389683881334E+03    0.10756E-02   -0.76269E-04  9810   0.135E-01    0.201E-01
DAV:  77    -0.389683321365E+03    0.55997E-03   -0.11657E-03 10200   0.147E-01    0.181E-01
DAV:  78    -0.389683254094E+03    0.67271E-04   -0.35054E-04  9465   0.739E-02    0.168E-01
DAV:  79    -0.389683107589E+03    0.14651E-03   -0.51874E-05 10560   0.433E-02    0.144E-01
DAV:  80    -0.389682863673E+03    0.24392E-03   -0.11307E-04  9705   0.819E-02    0.939E-02
DAV:  81    -0.389682655119E+03    0.20855E-03   -0.23371E-04 10680   0.106E-01    0.468E-02
DAV:  82    -0.389682682605E+03   -0.27486E-04   -0.15623E-04  9285   0.646E-02    0.485E-02
DAV:  83    -0.389682720067E+03   -0.37462E-04   -0.59600E-05  9240   0.424E-02    0.562E-02
DAV:  84    -0.389682675875E+03    0.44192E-04   -0.36079E-05  8805   0.326E-02    0.444E-02
DAV:  85    -0.389682643684E+03    0.32191E-04   -0.16508E-05  7140   0.224E-02    0.225E-02
DAV:  86    -0.389682630388E+03    0.13296E-04   -0.17978E-05  7230   0.230E-02    0.921E-03
DAV:  87    -0.389682633028E+03   -0.26407E-05   -0.22714E-05  8100   0.188E-02
   1 F= -.38968263E+03 E0= -.38966109E+03  d E =-.430888E-01
 E-fermi :   7.4583
```

With that density and the kinetic-energy density held, the levels were found again on a mesh of 16×10×2, where the electrons fill them to 7.4956 eV. That mesh gives:

| Gaussians' width (eV) | States per eV, spin and cell at the Fermi level |
| --- | --- |
| 0.05 | 1.7339 |
| 0.1 | 1.9664 |
| 0.15 | 2.1195 |
| 0.2 | 2.2766 |
| 0.3 | 2.4550 |

With Gaussians of 0.1 eV, from −1 to +1 eV about the Fermi level in steps of 0.05 eV, it is:

```
0.426 0.205 0.078 0.024 0.011 0.021 0.064 0.162 0.329 0.540 0.731 0.830 0.802 0.669 0.509 0.425 0.498 0.740 1.098 1.511 1.966 2.493 3.103 3.757 4.386 4.929 5.345 5.593 5.626 5.416 4.991 4.447 3.939 3.641 3.678 4.097 4.886 5.996 7.307 8.624 9.728
```

λ and the Sommerfeld coefficient take the density of states at 0.15 eV, 0.118 per eV and atom. The carriers' calculation, which interpolates the bands, has 0.087 at 300 K, a difference that isn't counted in the bars.

### The main supercell, of 144 atoms

Its vectors are 8.19, 8.20 and 29.99 Å long. The potential's phonons, in THz, are:

```
0.66 0.85 1.24 1.36 1.38 1.42 1.83 1.87 1.87 1.87 1.92 1.92 2.26 2.35 2.43 2.56
2.65 2.69 2.78 2.86 2.95 2.97 2.98 2.98 3.04 3.10 3.10 3.16 3.21 3.41 3.55 3.55
3.61 3.77 3.77 3.82 3.82 3.82 3.89 3.89 3.99 3.99 4.07 4.23 4.23 4.43 4.43 4.52
4.52 4.53 4.53 4.55 4.61 4.62 4.62 4.67 4.69 4.75 4.75 4.77 4.78 4.79 4.80 4.80
4.85 5.02 5.02 5.03 5.10 5.14 5.20 5.20 5.21 5.28 5.33 5.33 5.42 5.42 5.44 5.50
5.53 5.55 5.56 5.60 5.60 5.62 5.68 5.71 5.78 5.96 5.96 6.04 6.04 6.23 6.23 6.36
6.36 6.36 6.38 6.38 6.60 6.60 6.61 6.65 6.69 6.71 6.74 6.76 6.82 6.82 6.90 6.90
6.98 7.00 7.07 7.07 7.09 7.11 7.12 7.12 7.17 7.17 7.24 7.28 7.28 7.31 7.33 7.34
7.34 7.38 7.43 7.43 7.47 7.56 7.57 7.57 7.57 7.72 7.72 7.75 7.77 7.84 7.84 8.00
8.12 8.12 8.18 8.21 8.25 8.26 8.31 8.31 8.48 8.54 8.57 8.85 8.87 8.87 8.88 8.97
9.07 9.07 9.09 9.10 9.11 9.22 9.22 9.36 9.40 9.40 9.41 9.45 9.65 9.74 9.88 9.88
9.96 9.96 10.02 10.02 10.14 10.17 10.18 10.18 10.22 10.26 10.26 10.30 10.37 10.48 10.48 10.52
10.56 10.56 10.67 10.74 10.74 10.88 10.90 10.90 10.99 11.19 11.19 11.21 11.30 11.34 11.34 11.46
11.56 11.76 11.83 11.83 11.92 12.01 12.03 12.04 12.13 12.13 12.18 12.22 12.53 12.61 12.68 12.68
12.69 12.77 12.77 12.78 12.83 12.83 12.84 12.85 12.86 12.95 12.95 12.95 13.09 13.20 13.20 13.28
13.28 13.40 13.40 13.62 13.70 13.76 13.82 13.92 13.93 13.93 13.93 13.97 13.97 13.97 14.01 14.01
14.10 14.10 14.11 14.16 14.17 14.17 14.29 14.34 14.34 14.36 14.38 14.43 14.52 14.52 14.71 14.87
14.87 14.93 14.93 14.95 15.04 15.10 15.24 15.28 15.67 15.67 15.70 15.71 15.90 15.97 15.97 16.31
16.36 16.37 16.37 16.41 16.42 16.42 16.60 16.70 16.83 16.83 16.92 17.08 17.09 17.62 17.89 17.97
17.97 18.14 18.14 18.32 18.41 18.41 18.47 18.48 18.49 18.51 18.51 18.89 19.04 19.04 19.05 19.37
19.41 19.50 19.50 19.60 19.73 19.78 19.78 19.78 19.80 19.86 19.86 19.86 19.89 19.94 20.03 20.05
20.07 20.08 20.11 20.11 20.20 20.21 20.21 20.21 20.26 20.26 20.26 20.28 20.28 20.30 20.31 20.33
20.38 20.38 20.41 20.41 20.41 20.46 20.46 20.48 20.51 20.51 20.53 20.59 20.62 20.65 20.70 20.70
20.70 20.73 20.74 20.74 20.82 20.83 20.83 20.86 20.94 21.04 21.16 21.24 21.29 21.35 21.35 21.39
21.43 21.43 21.52 21.52 21.59 21.60 21.71 21.71 21.80 21.80 21.83 21.89 21.93 21.93 21.95 22.12
22.29 22.34 22.35 22.63 22.63 22.72 22.97 23.00 23.05 23.16 23.16 23.33 23.39 23.51 23.51 23.54
23.71 23.71 23.89 24.24 24.24 24.37 24.67 24.67 24.85 24.85 25.17 25.48 25.48
```

| Group | Modes | From (THz) | To (THz) | Geometric mean (THz) | Share on N | Share on Al | Share on S | Share on K | Share on Ti |
| --- | --- | --- | --- | --- | --- | --- | --- | --- | --- |
| 1 | 16 | 0.66 | 2.56 | 1.64 | 0.09 | 0.07 | 0.07 | 0.56 | 0.20 |
| 2 | 64 | 2.65 | 5.50 | 4.16 | 0.07 | 0.05 | 0.11 | 0.45 | 0.32 |
| 3 | 92 | 5.53 | 9.45 | 7.34 | 0.23 | 0.28 | 0.13 | 0.10 | 0.27 |
| 4 | 115 | 9.65 | 15.97 | 12.57 | 0.46 | 0.37 | 0.03 | 0.00 | 0.15 |
| 5 | 142 | 16.31 | 25.48 | 20.47 | 0.79 | 0.17 | 0.00 | 0.00 | 0.05 |

At rest, on a 3×3×1 mesh of 5 distinct wave vectors, VASP gave the lines below. Each batch of displaced runs had its own run at rest, so n and P can differ in their last digits from those shown.

```
       N       E                     dE             d eps       ncg     rms          rms(c)
DAV:   1    -0.156469676061E+04   -0.15647E+04   -0.68931E+01  9930   0.213E+01    0.124E+01
DAV:   2    -0.158113463337E+04   -0.16438E+02   -0.40682E+01 10620   0.312E+01    0.340E+01
DAV:   3    -0.156080996052E+04    0.20325E+02   -0.14385E+02 11085   0.229E+01    0.112E+01
DAV:   4    -0.156001271741E+04    0.79724E+00   -0.75254E+00 10425   0.804E+00    0.803E+00
DAV:   5    -0.155960190340E+04    0.41081E+00   -0.49822E+00 10890   0.432E+00    0.688E+00
DAV:   6    -0.155908145775E+04    0.52045E+00   -0.36170E+00 10635   0.509E+00    0.341E+00
DAV:   7    -0.155893956005E+04    0.14190E+00   -0.10560E+00 10320   0.382E+00    0.208E+00
DAV:   8    -0.155885133689E+04    0.88223E-01   -0.20956E-01 10440   0.180E+00    0.999E-01
DAV:   9    -0.155883532516E+04    0.16012E-01   -0.12504E-01 10560   0.910E-01    0.675E-01
DAV:  10    -0.155883936927E+04   -0.40441E-02   -0.47554E-02 10695   0.617E-01    0.389E-01
DAV:  11    -0.155883635878E+04    0.30105E-02   -0.14568E-02  9750   0.606E-01    0.298E-01
DAV:  12    -0.155883616394E+04    0.19485E-03   -0.29347E-03 10680   0.167E-01    0.191E-01
DAV:  13    -0.155883572480E+04    0.43914E-03   -0.86082E-04 10350   0.110E-01    0.989E-02
DAV:  14    -0.155883551743E+04    0.20737E-03   -0.54563E-04  9975   0.924E-02    0.491E-02
DAV:  15    -0.155883548621E+04    0.31227E-04   -0.37039E-04  9795   0.606E-02    0.186E-02
DAV:  16    -0.155883550324E+04   -0.17036E-04   -0.62743E-05  7530   0.325E-02    0.199E-02
DAV:  17    -0.155883547851E+04    0.24731E-04   -0.79269E-06  4935   0.248E-02    0.770E-03
DAV:  18    -0.155883548480E+04   -0.62891E-05   -0.85166E-06  4905   0.130E-02
   1 F= -.15588355E+04 E0= -.15587720E+04  d E =-.127042E+00
 E-fermi :   7.4987
```

The root mean square force is 0.014 eV/Å. The levels within 0.45 eV of the Fermi level, measured from it, are:

```
Γ: −0.070 0.112 0.152 0.208 0.272 0.325 0.325 0.400 0.400 0.403 0.415 0.415 0.428
(0, 0.333, 0): −0.275 0.100 0.266 0.288 0.292 0.333 0.350 0.396 0.435
(0.333, −0.333, 0): −0.121 0.102 0.123 0.172 0.212 0.225 0.248
(0.333, 0, 0): −0.275 0.074 0.261 0.274 0.291 0.348 0.357 0.422 0.434
(0.333, 0.333, 0): −0.324 −0.012 0.072 0.313 0.334 0.334 0.391 0.406 0.440 0.448
```

With Gaussians of 0.15 eV this mesh has n = 6.6047 states per eV and spin, and its pairs of different states have the weight P = 37.4124 per eV².

As an example of the elements, these are the sizes in meV of pattern 1's ΔH among the levels nearest the Fermi level at (0.333, −0.333, 0), which lie at −0.121, 0.102, 0.123, 0.172, 0.212 and 0.225 eV:

```
Group 1
   1.45    0.60    0.29    0.13    0.15    0.19
   0.60    0.55    0.05    1.15    0.38    0.35
   0.29    0.05    1.15    0.01    0.02    0.02
   0.13    1.15    0.01    1.05    0.38    0.31
   0.15    0.38    0.02    0.38    2.30    0.06
   0.19    0.35    0.02    0.31    0.06    0.60
Group 2
   2.75    0.28    0.40    1.14    0.04    0.12
   0.28    0.55    0.04    6.56    6.69    4.85
   0.40    0.04    5.40    0.11    0.01    0.00
   1.14    6.56    0.11    3.08    5.87    6.17
   0.04    6.69    0.01    5.87    3.17    2.28
   0.12    4.85    0.00    6.17    2.28    0.39
Group 3
   0.53    0.10    0.71    0.20    0.33    0.37
   0.10    6.98    0.01    0.20    8.39    4.09
   0.71    0.01    2.05    0.05    0.04    0.07
   0.20    0.20    0.05    5.95   12.73    7.58
   0.33    8.39    0.04   12.73    7.62    1.91
   0.37    4.09    0.07    7.58    1.91    5.01
Group 4
   7.35    0.06    1.13    0.66    0.58    0.54
   0.06    2.85    0.04    9.50    8.78    8.68
   1.13    0.04    3.70    0.08    0.05    0.05
   0.66    9.50    0.08    3.78    2.14    2.05
   0.58    8.78    0.05    2.14    4.19   11.45
   0.54    8.68    0.05    2.05   11.45   10.98
Group 5
  29.31    0.11    0.21    0.04    0.17    0.15
   0.11   42.73    0.01    3.16    7.96    7.16
   0.21    0.01   29.55    0.02    0.00    0.01
   0.04    3.16    0.02   31.77    6.00   18.21
   0.17    7.96    0.00    6.00   38.98    7.09
   0.15    7.16    0.01   18.21    7.09   38.59
```

Pattern 1. VASP's last line for each group, forward and then reversed:

```
   1 F= -.15588331E+04 E0= -.15587691E+04  d E =-.127997E+00
   1 F= -.15588332E+04 E0= -.15587696E+04  d E =-.127084E+00
   1 F= -.15588125E+04 E0= -.15587489E+04  d E =-.127151E+00
   1 F= -.15588144E+04 E0= -.15587507E+04  d E =-.127409E+00
   1 F= -.15587372E+04 E0= -.15586744E+04  d E =-.125612E+00
   1 F= -.15587383E+04 E0= -.15586739E+04  d E =-.128986E+00
   1 F= -.15587040E+04 E0= -.15586413E+04  d E =-.125340E+00
   1 F= -.15587089E+04 E0= -.15586455E+04  d E =-.126830E+00
   1 F= -.15584471E+04 E0= -.15583833E+04  d E =-.127504E+00
   1 F= -.15584485E+04 E0= -.15583841E+04  d E =-.128765E+00
```

| Group | A² (meV) | DFT's work (meV) | S (meV²/eV²) | D (meV²) | Mean square (meV²) | Its λ |
| --- | --- | --- | --- | --- | --- | --- |
| 1 | 0.2762 | 5.32 | 10.285 | 1.969 | 0.516 | 0.0130 |
| 2 | 0.6919 | 44.80 | 388.176 | 4.071 | 9.478 | 0.1116 |
| 3 | 2.0382 | 195.66 | 480.301 | 18.734 | 13.677 | 0.0547 |
| 4 | 2.2431 | 258.36 | 1005.395 | 54.640 | 30.826 | 0.1153 |
| 5 | 5.3895 | 774.15 | 937.509 | 237.720 | 55.334 | 0.0858 |

Pattern 2. VASP's last line for each group, forward and then reversed:

```
   1 F= -.15588336E+04 E0= -.15587698E+04  d E =-.127759E+00
   1 F= -.15588327E+04 E0= -.15587692E+04  d E =-.126947E+00
   1 F= -.15588165E+04 E0= -.15587526E+04  d E =-.127756E+00
   1 F= -.15588168E+04 E0= -.15587531E+04  d E =-.127517E+00
   1 F= -.15587146E+04 E0= -.15586500E+04  d E =-.129293E+00
   1 F= -.15587111E+04 E0= -.15586484E+04  d E =-.125480E+00
   1 F= -.15586396E+04 E0= -.15585765E+04  d E =-.126140E+00
   1 F= -.15586454E+04 E0= -.15585814E+04  d E =-.127985E+00
   1 F= -.15584460E+04 E0= -.15583824E+04  d E =-.127236E+00
   1 F= -.15584451E+04 E0= -.15583815E+04  d E =-.127218E+00
```

| Group | A² (meV) | DFT's work (meV) | S (meV²/eV²) | D (meV²) | Mean square (meV²) | Its λ |
| --- | --- | --- | --- | --- | --- | --- |
| 1 | 0.2637 | 5.17 | 34.384 | 4.015 | 1.360 | 0.0359 |
| 2 | 0.5754 | 38.50 | 226.936 | 20.818 | 8.166 | 0.1156 |
| 3 | 2.5765 | 244.99 | 571.471 | 48.543 | 20.011 | 0.0633 |
| 4 | 3.3159 | 386.14 | 566.153 | 94.794 | 26.474 | 0.0670 |
| 5 | 5.3908 | 778.92 | 849.157 | 76.206 | 30.315 | 0.0470 |

Pattern 3. VASP's last line for each group, forward and then reversed:

```
   1 F= -.15588329E+04 E0= -.15587697E+04  d E =-.126428E+00
   1 F= -.15588331E+04 E0= -.15587704E+04  d E =-.125439E+00
   1 F= -.15588128E+04 E0= -.15587496E+04  d E =-.126273E+00
   1 F= -.15588106E+04 E0= -.15587469E+04  d E =-.127474E+00
   1 F= -.15587216E+04 E0= -.15586576E+04  d E =-.128162E+00
   1 F= -.15587184E+04 E0= -.15586550E+04  d E =-.126809E+00
   1 F= -.15586627E+04 E0= -.15585986E+04  d E =-.128310E+00
   1 F= -.15586609E+04 E0= -.15585977E+04  d E =-.126562E+00
   1 F= -.15583724E+04 E0= -.15583087E+04  d E =-.127368E+00
   1 F= -.15583626E+04 E0= -.15582991E+04  d E =-.127106E+00
```

| Group | A² (meV) | DFT's work (meV) | S (meV²/eV²) | D (meV²) | Mean square (meV²) | Its λ |
| --- | --- | --- | --- | --- | --- | --- |
| 1 | 0.2812 | 5.53 | 123.217 | 10.818 | 4.365 | 0.1080 |
| 2 | 0.7288 | 49.64 | 132.826 | 10.466 | 4.535 | 0.0507 |
| 3 | 2.4065 | 231.35 | 295.885 | 53.747 | 14.434 | 0.0489 |
| 4 | 2.9640 | 346.98 | 834.539 | 48.180 | 25.990 | 0.0736 |
| 5 | 6.4912 | 935.23 | 878.221 | 35.505 | 25.187 | 0.0324 |

Here N = 4 × 2.1195 = 8.4780 per eV, which is kept at every width. Averaged over the patterns:

| Group | r | Frequency times √r (THz) | λ at 0.05 eV | λ at 0.1 eV | λ at 0.15 eV | λ at 0.2 eV | λ at 0.3 eV |
| --- | --- | --- | --- | --- | --- | --- | --- |
| 1 | 1.219 | 1.81 | 0.2585 | 0.1127 | 0.0523 | 0.0353 | 0.0260 |
| 2 | 1.041 | 4.24 | 0.1584 | 0.1009 | 0.0927 | 0.0956 | 0.1005 |
| 3 | 1.041 | 7.49 | 0.0470 | 0.0417 | 0.0556 | 0.0630 | 0.0640 |
| 4 | 1.011 | 12.64 | 0.1978 | 0.1088 | 0.0853 | 0.0854 | 0.0870 |
| 5 | 1.015 | 20.61 | 0.0611 | 0.0465 | 0.0551 | 0.0638 | 0.0701 |
| Sum |  |  | 0.7230 | 0.4105 | 0.3409 | 0.3431 | 0.3475 |

### The small supercell, of 72 atoms

Its vectors are 6.13, 6.13 and 29.99 Å long. The potential's phonons, in THz, are:

```
0.66 0.85 1.13 1.23 1.36 1.42 1.83 1.87 2.26 2.35 2.43 2.56 2.65 2.78 2.81 2.86
2.96 2.97 3.04 3.16 3.21 3.21 3.41 3.61 3.82 3.82 3.90 3.97 4.15 4.30 4.44 4.61
4.77 4.83 4.84 4.85 4.99 5.02 5.09 5.10 5.11 5.13 5.21 5.28 5.50 5.56 5.59 5.62
5.78 6.21 6.22 6.43 6.65 6.69 6.71 6.74 6.79 6.90 6.98 7.00 7.01 7.03 7.09 7.11
7.24 7.25 7.33 7.47 7.49 7.56 7.60 7.72 7.74 7.77 8.02 8.14 8.15 8.21 8.25 8.57
8.66 8.70 8.83 8.89 8.91 9.09 9.11 9.29 9.32 9.36 9.41 9.65 10.02 10.07 10.37 10.52
10.52 10.55 10.67 10.93 11.20 11.37 11.74 11.76 11.81 11.92 12.04 12.09 12.53 12.61 12.68 12.69
12.80 12.84 13.09 13.14 13.43 13.57 13.62 13.70 13.92 13.93 14.08 14.11 14.33 14.38 14.43 14.71
15.04 15.24 15.50 15.66 15.67 15.81 15.88 15.90 16.00 16.18 16.40 16.41 16.60 16.62 16.66 16.83
16.92 17.08 17.09 17.31 17.35 17.89 18.11 18.13 18.32 18.44 18.47 18.57 18.89 19.05 19.37 19.46
19.58 19.69 19.75 19.78 19.80 19.84 19.86 19.89 19.92 19.96 19.98 20.05 20.07 20.18 20.20 20.25
20.26 20.30 20.31 20.33 20.37 20.41 20.44 20.46 20.52 20.59 20.62 20.70 20.74 20.93 21.04 21.04
21.07 21.46 21.60 21.83 21.94 22.12 22.12 22.18 22.23 22.35 22.62 22.63 22.72 23.00 23.02 23.03
23.54 23.89 24.05 24.37 25.17
```

| Group | Modes | From (THz) | To (THz) | Geometric mean (THz) | Share on N | Share on Al | Share on S | Share on K | Share on Ti |
| --- | --- | --- | --- | --- | --- | --- | --- | --- | --- |
| 1 | 8 | 0.66 | 1.87 | 1.23 | 0.12 | 0.11 | 0.09 | 0.46 | 0.21 |
| 2 | 35 | 2.26 | 5.21 | 3.71 | 0.09 | 0.05 | 0.12 | 0.41 | 0.33 |
| 3 | 49 | 5.28 | 9.65 | 7.43 | 0.24 | 0.31 | 0.11 | 0.11 | 0.23 |
| 4 | 45 | 10.02 | 16.00 | 12.96 | 0.52 | 0.29 | 0.03 | 0.00 | 0.16 |
| 5 | 76 | 16.18 | 25.17 | 20.04 | 0.74 | 0.22 | 0.00 | 0.00 | 0.04 |

At rest, on a 5×5×1 mesh of 13 distinct wave vectors, VASP gave the lines below. Each batch of displaced runs had its own run at rest, so n and P can differ in their last digits from those shown.

```
       N       E                     dE             d eps       ncg     rms          rms(c)
DAV:   1    -0.821902066363E+03   -0.82190E+03   -0.91221E+01 13695   0.321E+01    0.565E+01
DAV:   2    -0.453035902723E+04   -0.37085E+04   -0.17879E+04 13890   0.283E+02    0.507E+02
DAV:   3    -0.181898583269E+04    0.27114E+04   -0.68627E+03 15060   0.353E+02    0.161E+02
DAV:   4    -0.685708828973E+03    0.11333E+04   -0.15009E+03 15300   0.185E+02    0.727E+01
DAV:   5    -0.781824164960E+03   -0.96115E+02   -0.17144E+03 14490   0.116E+02    0.655E+01
DAV:   6    -0.807030180787E+03   -0.25206E+02   -0.10970E+03 14505   0.104E+02    0.370E+01
DAV:   7    -0.803718306180E+03    0.33119E+01   -0.26406E+02 14625   0.544E+01    0.298E+01
DAV:   8    -0.793886652534E+03    0.98317E+01   -0.64909E+01 14715   0.232E+01    0.218E+01
DAV:   9    -0.785422959531E+03    0.84637E+01   -0.41428E+01 14550   0.213E+01    0.138E+01
DAV:  10    -0.784032874427E+03    0.13901E+01   -0.17053E+01 14925   0.153E+01    0.112E+01
DAV:  11    -0.782679547561E+03    0.13533E+01   -0.57121E+00 14340   0.828E+00    0.870E+00
DAV:  12    -0.781490731137E+03    0.11888E+01   -0.24778E+00 14700   0.644E+00    0.631E+00
DAV:  13    -0.780668754777E+03    0.82198E+00   -0.27758E+00 13920   0.705E+00    0.387E+00
DAV:  14    -0.780592612689E+03    0.76142E-01   -0.19978E+00 13860   0.484E+00    0.348E+00
DAV:  15    -0.780399284681E+03    0.19333E+00   -0.41029E-01 14280   0.283E+00    0.283E+00
DAV:  16    -0.780226932431E+03    0.17235E+00   -0.33998E-01 13950   0.214E+00    0.211E+00
DAV:  17    -0.780201940313E+03    0.24992E-01   -0.29803E-01 13965   0.176E+00    0.161E+00
DAV:  18    -0.780125598512E+03    0.76342E-01   -0.65831E-02 13995   0.136E+00    0.151E+00
DAV:  19    -0.779999810655E+03    0.12579E+00   -0.42366E-02 14415   0.120E+00    0.126E+00
DAV:  20    -0.779883228505E+03    0.11658E+00   -0.49664E-02 13740   0.110E+00    0.109E+00
DAV:  21    -0.779812558784E+03    0.70670E-01   -0.25027E-02 13695   0.755E-01    0.101E+00
DAV:  22    -0.779794260182E+03    0.18299E-01   -0.12732E-02 13710   0.332E-01    0.974E-01
DAV:  23    -0.779794311571E+03   -0.51389E-04   -0.14365E-03 12960   0.131E-01    0.970E-01
DAV:  24    -0.779794237064E+03    0.74507E-04   -0.16256E-04 14070   0.557E-02    0.959E-01
DAV:  25    -0.779669001138E+03    0.12524E+00   -0.81697E-03 13530   0.106E+00    0.938E-01
DAV:  26    -0.779490229311E+03    0.17877E+00   -0.13052E-01 13575   0.286E+00    0.123E+00
DAV:  27    -0.779501273642E+03   -0.11044E-01   -0.90430E-02 13260   0.656E-01    0.122E+00
DAV:  28    -0.779501164234E+03    0.10941E-03   -0.47397E-03 13740   0.388E-01    0.119E+00
DAV:  29    -0.779502217220E+03   -0.10530E-02   -0.15808E-03 13185   0.275E-01    0.122E+00
DAV:  30    -0.779508228460E+03   -0.60112E-02   -0.53565E-03 13410   0.595E-01    0.127E+00
DAV:  31    -0.779540348371E+03   -0.32120E-01   -0.16967E-02 13440   0.929E-01    0.176E+00
DAV:  32    -0.779561699898E+03   -0.21352E-01   -0.19614E-02 13290   0.364E-01    0.208E+00
DAV:  33    -0.779670487383E+03   -0.10879E+00   -0.89108E-03 13500   0.770E-01    0.317E+00
DAV:  34    -0.779647509369E+03    0.22978E-01   -0.12828E-02 12555   0.401E-01    0.305E+00
DAV:  35    -0.779665839975E+03   -0.18331E-01   -0.34578E-03 13140   0.215E-01    0.319E+00
DAV:  36    -0.779683419390E+03   -0.17579E-01   -0.12161E-03 13020   0.175E-01    0.332E+00
DAV:  37    -0.779673254782E+03    0.10165E-01   -0.84606E-04 12495   0.159E-01    0.326E+00
DAV:  38    -0.779654490541E+03    0.18764E-01   -0.10808E-04 11235   0.100E-01    0.312E+00
DAV:  39    -0.779657992496E+03   -0.35020E-02   -0.18843E-04 12540   0.507E-02    0.314E+00
DAV:  40    -0.779647839838E+03    0.10153E-01   -0.18507E-04 12630   0.141E-01    0.306E+00
DAV:  41    -0.779558174559E+03    0.89665E-01   -0.69845E-03 13860   0.533E-01    0.214E+00
DAV:  42    -0.779557455258E+03    0.71930E-03   -0.16806E-02 13110   0.724E-01    0.209E+00
DAV:  43    -0.779506029815E+03    0.51425E-01   -0.51258E-02 13560   0.645E-01    0.139E+00
DAV:  44    -0.779495470555E+03    0.10559E-01   -0.18315E-02 13920   0.389E-01    0.117E+00
DAV:  45    -0.779566210182E+03   -0.70740E-01   -0.69242E-02 13950   0.100E+00    0.205E+00
DAV:  46    -0.779596443610E+03   -0.30233E-01   -0.28827E-02 13860   0.720E-01    0.226E+00
DAV:  47    -0.779455070574E+03    0.14137E+00   -0.45562E-01 13950   0.157E+00    0.745E-01
DAV:  48    -0.779460489720E+03   -0.54191E-02   -0.30747E-02 13320   0.475E-01    0.764E-01
DAV:  49    -0.779459527519E+03    0.96220E-03   -0.43426E-03 14475   0.217E-01    0.769E-01
DAV:  50    -0.779459115776E+03    0.41174E-03   -0.35365E-04 12975   0.101E-01    0.732E-01
DAV:  51    -0.779456411540E+03    0.27042E-02   -0.23481E-03 13485   0.286E-01    0.617E-01
DAV:  52    -0.779454601895E+03    0.18096E-02   -0.24312E-03 13575   0.146E-01    0.590E-01
DAV:  53    -0.779454055539E+03    0.54636E-03   -0.39261E-04 12675   0.688E-02    0.594E-01
DAV:  54    -0.779453855020E+03    0.20052E-03   -0.67719E-05 11070   0.374E-02    0.592E-01
DAV:  55    -0.779454385732E+03   -0.53071E-03   -0.32596E-05  9975   0.337E-02    0.585E-01
DAV:  56    -0.779454595312E+03   -0.20958E-03   -0.10406E-04 12210   0.429E-02    0.582E-01
DAV:  57    -0.779453455772E+03    0.11395E-02   -0.24613E-04 12735   0.991E-02    0.595E-01
DAV:  58    -0.779451963930E+03    0.14918E-02   -0.39815E-04 12375   0.892E-02    0.596E-01
DAV:  59    -0.779451115950E+03    0.84798E-03   -0.21891E-04 12300   0.462E-02    0.585E-01
DAV:  60    -0.779449448121E+03    0.16678E-02   -0.26242E-05  8700   0.590E-02    0.583E-01
DAV:  61    -0.779445299975E+03    0.41481E-02   -0.31054E-04 12675   0.158E-01    0.571E-01
DAV:  62    -0.779442210936E+03    0.30890E-02   -0.72751E-04 12840   0.155E-01    0.563E-01
DAV:  63    -0.779440886416E+03    0.13245E-02   -0.58693E-04 12930   0.890E-02    0.555E-01
DAV:  64    -0.779439989127E+03    0.89729E-03   -0.16388E-04 12645   0.530E-02    0.538E-01
DAV:  65    -0.779435976072E+03    0.40131E-02   -0.28351E-04 13950   0.234E-01    0.480E-01
DAV:  66    -0.779434568245E+03    0.14078E-02   -0.10007E-03 12795   0.127E-01    0.445E-01
DAV:  67    -0.779434510394E+03    0.57851E-04   -0.32729E-04 13140   0.113E-01    0.473E-01
DAV:  68    -0.779434405524E+03    0.10487E-03   -0.37311E-04 12345   0.109E-01    0.481E-01
DAV:  69    -0.779434479833E+03   -0.74308E-04   -0.31519E-04 11325   0.561E-02    0.477E-01
DAV:  70    -0.779434084822E+03    0.39501E-03   -0.53093E-05 11565   0.329E-02    0.460E-01
DAV:  71    -0.779433392291E+03    0.69253E-03   -0.12845E-04 13050   0.770E-02    0.439E-01
DAV:  72    -0.779462294729E+03   -0.28902E-01   -0.80144E-02 14310   0.187E+00    0.880E-01
DAV:  73    -0.779431768125E+03    0.30527E-01   -0.65580E-02 13380   0.923E-01    0.412E-01
DAV:  74    -0.779434528700E+03   -0.27606E-02   -0.67206E-03 13200   0.264E-01    0.414E-01
DAV:  75    -0.779431253207E+03    0.32755E-02   -0.72343E-04 12645   0.191E-01    0.308E-01
DAV:  76    -0.779430232946E+03    0.10203E-02   -0.54554E-04 12255   0.609E-02    0.246E-01
DAV:  77    -0.779430757026E+03   -0.52408E-03   -0.14331E-04 12195   0.487E-02    0.259E-01
DAV:  78    -0.779430828404E+03   -0.71379E-04   -0.49477E-05 10845   0.273E-02    0.264E-01
DAV:  79    -0.779429017878E+03    0.18105E-02   -0.19373E-04 12390   0.102E-01    0.164E-01
DAV:  80    -0.779428466599E+03    0.55128E-03   -0.60380E-04 12450   0.606E-02    0.963E-02
DAV:  81    -0.779428586812E+03   -0.12021E-03   -0.11496E-04 11460   0.586E-02    0.105E-01
DAV:  82    -0.779428388209E+03    0.19860E-03   -0.72901E-05 12585   0.454E-02    0.821E-02
DAV:  83    -0.779428384486E+03    0.37234E-05   -0.24334E-05  8910   0.589E-02
   1 F= -.77942838E+03 E0= -.77939710E+03  d E =-.625686E-01
 E-fermi :   7.5152
```

The root mean square force is 0.012 eV/Å. The levels within 0.45 eV of the Fermi level, measured from it, are:

```
Γ: −0.094 −0.056 0.020 0.117 0.130 0.156 0.233 0.407
(0, 0.2, 0): −0.011 0.217 0.281 0.293 0.297 0.441
(0, 0.4, 0): 0.134 0.224 0.378
(0.2, −0.4, 0): 0.217 0.381 0.396 0.421
(0.2, −0.2, 0): −0.118 0.091 0.161 0.168 0.231
(0.2, 0, 0): 0.019 0.192 0.280 0.293 0.294 0.441
(0.2, 0.2, 0): 0.213 0.234 0.309 0.310
(0.2, 0.4, 0): 0.265 0.347
(0.4, −0.4, 0): −0.154 0.028 0.299 0.406 0.432
(0.4, −0.2, 0): 0.235 0.368 0.396
(0.4, 0, 0): 0.155 0.238 0.379
(0.4, 0.2, 0): 0.271 0.371
(0.4, 0.4, 0): 0.382 0.387 0.422
```

With Gaussians of 0.15 eV this mesh has n = 3.2735 states per eV and spin, and its pairs of different states have the weight P = 14.6823 per eV².

As an example of the elements, these are the sizes in meV of pattern 1's ΔH among the levels nearest the Fermi level at Γ, which lie at −0.094, −0.056, 0.020, 0.117, 0.130 and 0.156 eV:

```
Group 1
   3.73    1.13    0.40    0.12    0.84    0.04
   1.13    0.26    0.77    0.05    0.19    1.29
   0.40    0.77    0.80    0.31    0.06    0.07
   0.12    0.05    0.31    1.35    0.02    0.20
   0.84    0.19    0.06    0.02    1.23    0.02
   0.04    1.29    0.07    0.20    0.02    1.59
Group 2
   4.97    0.25    0.35    0.89    0.98    0.01
   0.25    5.63    2.05    2.23    0.01    2.12
   0.35    2.05   10.93    3.28    0.08    2.36
   0.89    2.23    3.28   26.70    0.05    0.41
   0.98    0.01    0.08    0.05    9.01    0.00
   0.01    2.12    2.36    0.41    0.00    5.30
Group 3
   6.45    0.16    0.38    0.18    0.45    0.59
   0.16   18.08    6.92    5.83    0.75   15.05
   0.38    6.92   12.86    4.39    0.79   20.63
   0.18    5.83    4.39   30.54    0.10    1.71
   0.45    0.75    0.79    0.10    8.14    1.12
   0.59   15.05   20.63    1.71    1.12   38.26
Group 4
  37.64    0.47    1.01    0.02    6.01    0.24
   0.47   26.24   24.61    4.86    0.06    5.41
   1.01   24.61    2.34    2.53    0.00    2.10
   0.02    4.86    2.53   19.90    0.24    7.28
   6.01    0.06    0.00    0.24    9.11    0.75
   0.24    5.41    2.10    7.28    0.75   12.89
Group 5
  14.42    0.34    0.25    0.02    0.32    2.42
   0.34   31.08    0.93   16.46    7.31    1.22
   0.25    0.93   29.28   10.22   17.69    2.71
   0.02   16.46   10.22   29.02    0.01    0.00
   0.32    7.31   17.69    0.01   30.42    0.19
   2.42    1.22    2.71    0.00    0.19   29.18
```

Pattern 1. VASP's last line for each group, forward and then reversed:

```
   1 F= -.77942575E+03 E0= -.77939379E+03  d E =-.639235E-01
   1 F= -.77942605E+03 E0= -.77939450E+03  d E =-.630970E-01
   1 F= -.77941260E+03 E0= -.77938079E+03  d E =-.636271E-01
   1 F= -.77941485E+03 E0= -.77938302E+03  d E =-.636577E-01
   1 F= -.77934497E+03 E0= -.77931283E+03  d E =-.642831E-01
   1 F= -.77934927E+03 E0= -.77931734E+03  d E =-.638704E-01
   1 F= -.77931534E+03 E0= -.77928091E+03  d E =-.688697E-01
   1 F= -.77931290E+03 E0= -.77928418E+03  d E =-.574437E-01
   1 F= -.77920503E+03 E0= -.77917410E+03  d E =-.618539E-01
   1 F= -.77920694E+03 E0= -.77917430E+03  d E =-.652909E-01
```

| Group | A² (meV) | DFT's work (meV) | S (meV²/eV²) | D (meV²) | Mean square (meV²) | Its λ |
| --- | --- | --- | --- | --- | --- | --- |
| 1 | 0.4226 | 5.92 | 7.723 | 2.357 | 0.526 | 0.0034 |
| 2 | 0.8048 | 29.94 | 93.874 | 70.652 | 6.394 | 0.0326 |
| 3 | 3.2107 | 163.78 | 670.539 | 96.511 | 45.393 | 0.0579 |
| 4 | 5.0795 | 228.25 | 771.338 | 429.474 | 52.217 | 0.0435 |
| 5 | 5.7207 | 443.72 | 547.748 | 54.031 | 36.408 | 0.0266 |

Pattern 2. VASP's last line for each group, forward and then reversed:

```
   1 F= -.77942604E+03 E0= -.77939440E+03  d E =-.632858E-01
   1 F= -.77942576E+03 E0= -.77939404E+03  d E =-.634387E-01
   1 F= -.77941587E+03 E0= -.77938469E+03  d E =-.623542E-01
   1 F= -.77941686E+03 E0= -.77938458E+03  d E =-.645634E-01
   1 F= -.77935060E+03 E0= -.77931832E+03  d E =-.645760E-01
   1 F= -.77935114E+03 E0= -.77931945E+03  d E =-.633772E-01
   1 F= -.77934389E+03 E0= -.77931187E+03  d E =-.640364E-01
   1 F= -.77934237E+03 E0= -.77931061E+03  d E =-.635236E-01
   1 F= -.77923353E+03 E0= -.77920108E+03  d E =-.649170E-01
   1 F= -.77922923E+03 E0= -.77919757E+03  d E =-.633335E-01
```

| Group | A² (meV) | DFT's work (meV) | S (meV²/eV²) | D (meV²) | Mean square (meV²) | Its λ |
| --- | --- | --- | --- | --- | --- | --- |
| 1 | 0.4226 | 5.59 | 7.508 | 2.259 | 0.508 | 0.0033 |
| 2 | 0.6907 | 24.54 | 431.696 | 114.681 | 29.224 | 0.1734 |
| 3 | 3.0724 | 154.65 | 224.796 | 197.826 | 15.433 | 0.0206 |
| 4 | 3.7986 | 169.93 | 543.729 | 207.192 | 37.330 | 0.0416 |
| 5 | 5.1336 | 393.33 | 431.139 | 170.640 | 29.186 | 0.0238 |

Pattern 3. VASP's last line for each group, forward and then reversed:

```
   1 F= -.77942574E+03 E0= -.77939388E+03  d E =-.637091E-01
   1 F= -.77942643E+03 E0= -.77939453E+03  d E =-.638131E-01
   1 F= -.77941678E+03 E0= -.77938479E+03  d E =-.639813E-01
   1 F= -.77941686E+03 E0= -.77938501E+03  d E =-.637011E-01
   1 F= -.77933767E+03 E0= -.77930619E+03  d E =-.629498E-01
   1 F= -.77933369E+03 E0= -.77930106E+03  d E =-.652587E-01
   1 F= -.77935977E+03 E0= -.77932902E+03  d E =-.614937E-01
   1 F= -.77936173E+03 E0= -.77932906E+03  d E =-.653496E-01
   1 F= -.77919144E+03 E0= -.77915784E+03  d E =-.671966E-01
   1 F= -.77918272E+03 E0= -.77915212E+03  d E =-.611973E-01
```

| Group | A² (meV) | DFT's work (meV) | S (meV²/eV²) | D (meV²) | Mean square (meV²) | Its λ |
| --- | --- | --- | --- | --- | --- | --- |
| 1 | 0.3858 | 3.73 | 6.741 | 1.138 | 0.456 | 0.0033 |
| 2 | 0.6556 | 23.51 | 154.748 | 8.186 | 10.476 | 0.0655 |
| 3 | 3.6520 | 186.00 | 309.107 | 136.816 | 20.584 | 0.0231 |
| 4 | 2.9666 | 134.85 | 737.500 | 120.395 | 49.111 | 0.0701 |
| 5 | 6.2725 | 481.49 | 1395.462 | 585.788 | 94.467 | 0.0630 |

Here N = 2 × 2.1195 = 4.2390 per eV, which is kept at every width. Averaged over the patterns:

| Group | r | Frequency times √r (THz) | λ at 0.05 eV | λ at 0.1 eV | λ at 0.15 eV | λ at 0.2 eV | λ at 0.3 eV |
| --- | --- | --- | --- | --- | --- | --- | --- |
| 1 | 1.537 | 1.52 | 0.0044 | 0.0026 | 0.0033 | 0.0041 | 0.0056 |
| 2 | 1.034 | 3.77 | 0.2821 | 0.0967 | 0.0905 | 0.0997 | 0.1299 |
| 3 | 1.036 | 7.56 | 0.0221 | 0.0242 | 0.0338 | 0.0411 | 0.0581 |
| 4 | 1.001 | 12.97 | 0.2389 | 0.0603 | 0.0518 | 0.0531 | 0.0590 |
| 5 | 1.013 | 20.16 | 0.0151 | 0.0266 | 0.0378 | 0.0427 | 0.0607 |
| Sum |  |  | 0.5627 | 0.2103 | 0.2172 | 0.2406 | 0.3133 |

### The coupling and the temperature

| Gaussians' width (eV) | States per eV and atom at the Fermi level | λ in 144 atoms, at a fixed density of states | λ in 72 atoms, at a fixed density of states |
| --- | --- | --- | --- |
| 0.05 | 0.0963 | 0.723 | 0.563 |
| 0.1 | 0.1092 | 0.410 | 0.210 |
| 0.15 | 0.1177 | 0.341 | 0.217 |
| 0.2 | 0.1265 | 0.343 | 0.241 |
| 0.3 | 0.1364 | 0.348 | 0.313 |

The main supercell's patterns give 0.380, 0.329 and 0.314 at 0.15 eV, and their mean is λ = 0.341. Each group's standard deviation over the patterns, as a share of its mean and pooled over the supercells, is 0.67, 0.64, 0.45, 0.31 and 0.54. Times its part of λ and over √3, these give 0.0202, 0.0342, 0.0143, 0.0151 and 0.0172, which in quadrature are the sampling error. The other errors are the difference from the smaller supercell, the average's largest change over the widths at which its mesh keeps half its density of states, and the density of states' largest change with the width:

| Sampling | Difference from the smaller cell, its sampling included | Gaussians' width in the average | In the density of states | In quadrature |
| --- | --- | --- | --- | --- |
| 0.048 | 0.124 | 0.382 | 0.062 | 0.409 |

At 47.99 K for each THz the groups' frequencies are 87, 203, 359, 607 and 989 K. Weighted by their parts of λ, their logarithmic mean is ω_log = 332 K and their root mean square is ω₂ = 533 K.

Allen and Dynes's formula is Tc = f₁ f₂ (ω_log/1.2) exp[−1.04 (1 + λ)/(λ − μ* (1 + 0.62 λ))], with f₁ = [1 + (λ/(2.46 (1 + 3.8 μ*)))^(3/2)]^(1/3) and f₂ = 1 + (ω₂/ω_log − 1) λ²/(λ² + (1.82 (1 + 6.3 μ*) ω₂/ω_log)²). It is zero where the denominator isn't positive. For μ* = 0.1 the denominator is 0.220, f₁ = 1.010 and f₂ = 1.003. In K, at λ and at the two ends of its bar:

| Coulomb repulsion μ*, a setting | At λ = 0.34 | At λ = 0.00 | At λ = 0.75 |
| --- | --- | --- | --- |
| 0 | 4.7 | under 0.01 | 26.7 |
| 0.1 | 0.49 | under 0.01 | 14.2 |
| 0.13 | 0.14 | under 0.01 | 11.2 |
| 0.16 | 0.02 | under 0.01 | 8.4 |

The electrons' heat capacity is γT, with γ = (π²k²/3) × 0.1177 per eV and atom × (1 + λ) = 0.372 mJ/K² for a mole of atoms.

The density's relative error, 0.182, moves both factors, and λ's other errors come to 0.404, so γ's bar is 0.278 × √(0.404² + [0.182 × (1 + 2λ)]²) = 0.141 mJ/K². The smaller supercell has ω_log = 357 K.

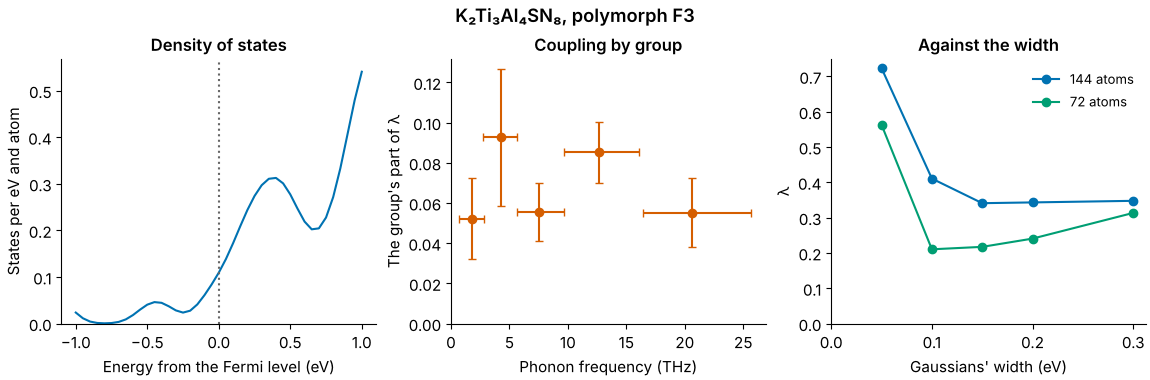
The density of states of both spins, with Gaussians of 0.1 eV (left). Each group of phonons' part of the coupling λ in the main supercell, with its range of frequencies and its sampling error (middle). The whole of λ against the width of the Gaussians that stand for the Fermi surface, at a fixed density of states (right).

### Limits

The strongest group's part scatters by 64% between patterns, pooled over the 6 patterns of both supercells. The main supercell's 3 can't average that out. So λ may be well off in either direction.

λ changes by over a quarter among the Gaussians' widths that were tried, on a mesh of 5 wave vectors. Its bar holds that change, and no finer mesh was tried.

The main supercell holds 4 of the phonons' wave vectors, and the smaller one 2. In the smaller one, pairs of different states have 100% of the weight, against 86% in the main one, and the states' own shifts stand in for the rest.

The Coulomb repulsion μ* wasn't calculated, so the temperature is given for several settings, and always with the same mean phonon.

Every mode takes its group's mean correction to the stiffness, though the coupling itself softens the modes that couple most. Using the mean therefore tends to underestimate λ, which no bar covers.

The theory is isotropic and harmonic. Spin polarisation, spin fluctuations and spin–orbit coupling are left out, and no bar covers those or the functional's error.

### Wall time and hardware

Phonons by finite displacements in PET-MAD, supercells of 144 and 72 atoms: 670 s of wall time on 16 virtual x86-64 CPUs (AMD EPYC), loading included
VASP, r²SCAN+rVV10, 36 atoms on 160 wave vectors: 1465 s of wall time on 60 virtual x86-64 CPUs
VASP, r²SCAN+rVV10, displaced supercell of 144 atoms on 5 wave vectors: a median of 2288 s of wall time each over 30 runs, on 60 virtual x86-64 CPUs
VASP, r²SCAN+rVV10, displaced supercell of 72 atoms on 13 wave vectors: a median of 488 s of wall time each over 30 runs, on 60 virtual x86-64 CPUs
